# Inelastic neutron scattering: Eu3Nb4CrO16, polymorph S4

The nominal charges in Eu3Nb4CrO16 are Eu +3, Nb +5, Cr +3 and O -2.

The phonons here are calculated in the learned interatomic potential that was used for the structure search.

A neutron that creates a phonon loses that phonon's energy, so the scattering at each momentum transfer Q maps the spectrum. For one mode of angular frequency ω and eigenvector e, the strength is |Σ b·exp(−Q·U·Q/2)·(Q·e)/√m|²·(n + 1)·ħ/(2ω). Σ runs over the primitive cell's N atoms, b is the natural element's coherent scattering length in pymatgen's table, U the atom's mean square displacement, m its mass and n the mode's occupation. The dynamical matrix is taken at Q with the atoms' positions in its phases, so e already holds the phase factor through which the atoms interfere. S(Q, E) is the sum of the strengths in an energy bin, averaged over the directions of Q, and divided by N and by the bin's width. Modes under 0.1 THz are left out.

## Polymorph S4

The phonons are the learned potential's, from a supercell of 576 atoms. In each of 40 shells of Q, 0.25 1/Å thick, 100 vectors were drawn at random. The table gives S(Q, E) in thousandths of fm² per meV and atom, averaged over ranges of Q in 1/Å. Empty rows are skipped. Below the optical modes the scattering comes from few of the vectors, and is the least sure. Warming fills the low modes, but its thermal factor also weakens every one-phonon line, so the warm spectrum can lie under the cold one at high energies.

| Energy (meV) | 20 K, Q 0 to 2 | 20 K, Q 2 to 4 | 20 K, Q 4 to 6 | 20 K, Q 6 to 8 | 20 K, Q 8 to 10 | 300 K, Q 2 to 10 |
| --- | --- | --- | --- | --- | --- | --- |
| 0.0 to 2.6 | 0.0 | 0.7 | 1.1 | 8.8 | 16.7 | 62.8 |
| 2.6 to 5.2 | 0.1 | 3.6 | 4.7 | 12.0 | 21.7 | 57.0 |
| 5.2 to 7.8 | 0.2 | 5.2 | 7.2 | 21.0 | 32.8 | 61.6 |
| 7.8 to 10.4 | 0.5 | 8.8 | 19.6 | 37.8 | 55.9 | 86.3 |
| 10.4 to 13.0 | 0.8 | 13.2 | 30.5 | 58.6 | 87.8 | 110.7 |
| 13.0 to 15.6 | 1.1 | 15.1 | 37.5 | 69.9 | 109.7 | 116.3 |
| 15.6 to 18.2 | 1.1 | 12.1 | 30.7 | 61.1 | 89.5 | 85.8 |
| 18.2 to 20.9 | 1.1 | 11.3 | 28.0 | 57.6 | 80.6 | 70.7 |
| 20.9 to 23.5 | 1.0 | 11.0 | 29.9 | 59.4 | 84.7 | 67.2 |
| 23.5 to 26.1 | 1.5 | 16.4 | 44.5 | 79.5 | 113.6 | 85.5 |
| 26.1 to 28.7 | 1.3 | 12.1 | 34.1 | 58.7 | 89.2 | 62.0 |
| 28.7 to 31.3 | 0.9 | 10.0 | 26.5 | 47.5 | 67.5 | 45.6 |
| 31.3 to 33.9 | 1.7 | 17.7 | 44.0 | 85.6 | 127.8 | 79.5 |
| 33.9 to 36.5 | 1.5 | 15.6 | 42.7 | 73.1 | 114.5 | 69.0 |
| 36.5 to 39.1 | 1.4 | 13.9 | 36.9 | 65.5 | 92.5 | 57.1 |
| 39.1 to 41.7 | 1.2 | 11.8 | 30.2 | 53.3 | 80.4 | 46.9 |
| 41.7 to 44.3 | 1.2 | 10.4 | 25.4 | 49.0 | 67.3 | 39.6 |
| 44.3 to 46.9 | 1.1 | 9.2 | 23.2 | 44.1 | 60.9 | 35.1 |
| 46.9 to 49.5 | 1.1 | 8.9 | 22.3 | 40.4 | 63.5 | 33.8 |
| 49.5 to 52.1 | 1.2 | 7.9 | 19.0 | 37.8 | 54.0 | 29.3 |
| 52.1 to 54.7 | 1.3 | 8.7 | 20.8 | 35.8 | 54.5 | 29.2 |
| 54.7 to 57.3 | 1.2 | 7.0 | 17.2 | 31.2 | 47.5 | 24.8 |
| 57.3 to 60.0 | 1.0 | 5.6 | 14.7 | 28.1 | 40.9 | 21.4 |
| 60.0 to 62.6 | 1.8 | 7.9 | 21.2 | 38.5 | 61.0 | 30.5 |
| 62.6 to 65.2 | 0.8 | 3.8 | 9.8 | 17.3 | 28.3 | 14.0 |
| 65.2 to 67.8 | 0.2 | 1.1 | 3.1 | 5.2 | 8.6 | 4.2 |
| 67.8 to 70.4 | 0.6 | 4.2 | 11.2 | 18.9 | 30.5 | 15.1 |
| 70.4 to 73.0 | 0.5 | 3.3 | 9.1 | 15.9 | 23.9 | 12.1 |
| 73.0 to 75.6 | 0.6 | 3.3 | 9.3 | 15.7 | 26.8 | 12.7 |
| 75.6 to 78.2 | 0.9 | 5.2 | 13.7 | 24.4 | 38.9 | 18.9 |
| 78.2 to 80.8 | 0.9 | 4.9 | 13.2 | 24.0 | 37.2 | 18.1 |
| 80.8 to 83.4 | 0.5 | 2.8 | 7.2 | 13.4 | 19.1 | 9.6 |
| 83.4 to 86.0 | 0.4 | 1.5 | 4.5 | 8.1 | 13.4 | 6.1 |
| 86.0 to 88.6 | 0.4 | 2.0 | 5.1 | 8.8 | 14.3 | 6.7 |
| 88.6 to 91.2 | 0.3 | 1.2 | 3.6 | 6.2 | 10.1 | 4.7 |
| 91.2 to 93.8 | 0.2 | 0.9 | 2.7 | 4.1 | 6.5 | 3.2 |
| 93.8 to 96.4 | 0.2 | 0.7 | 2.1 | 3.8 | 5.6 | 2.7 |
| 96.4 to 99.1 | 0.6 | 2.3 | 5.6 | 10.8 | 15.2 | 7.5 |
| 99.1 to 101.7 | 1.1 | 4.0 | 10.3 | 17.8 | 27.8 | 13.1 |
| 101.7 to 104.3 | 0.5 | 1.8 | 4.8 | 8.8 | 13.4 | 6.3 |
| 104.3 to 106.9 | 0.2 | 0.8 | 2.0 | 3.7 | 6.1 | 2.8 |
| 106.9 to 109.5 | 0.0 | 0.0 | 0.1 | 0.1 | 0.1 | 0.1 |

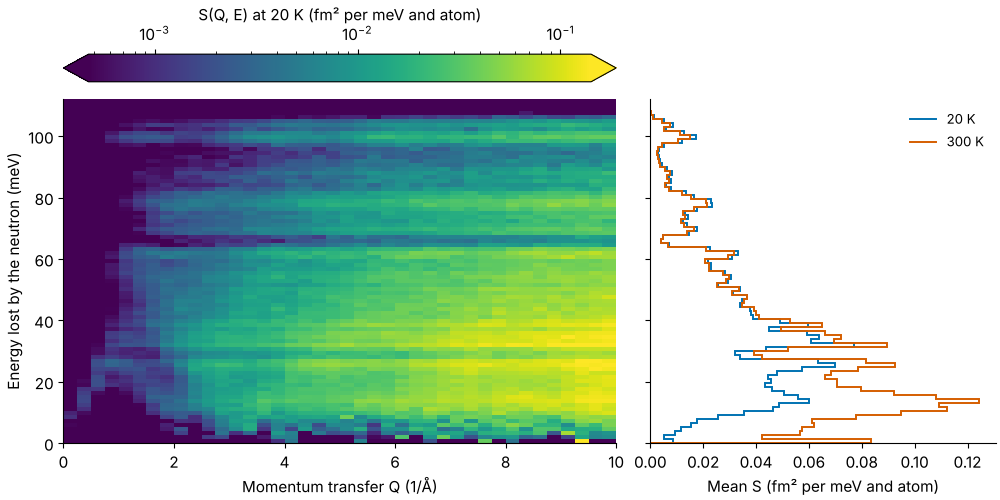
The coherent one-phonon scattering by a powder of S4 at 20 K (left, on a logarithmic scale), and its mean over Q from 2 to 10 1/Å at two temperatures (right). The speckle comes from sampling 100 vectors in each shell of Q.

These are the peaks of the mean spectrum at 20 K. A peak is a bin, 1.30 meV wide, that stands over three combined standard errors above the dip between it and any higher one. The search starts after the first bin that lies wholly above 0.1 THz, and at most the ten highest are listed.

| Energy (meV) | THz | S (fm² per meV and atom) | Standard error of S over ten batches of directions |
| --- | --- | --- | --- |
| 13.7 | 3.31 | 0.0601 | ±0.0009 |
| 25.4 | 6.15 | 0.0698 | ±0.0009 |
| 31.9 | 7.72 | 0.0769 | ±0.0011 |
| 38.4 | 9.30 | 0.0596 | ±0.0010 |
| 54.1 | 13.08 | 0.0306 | ±0.0005 |
| 61.9 | 14.97 | 0.0333 | ±0.0004 |
| 69.7 | 16.86 | 0.0177 | ±0.0004 |
| 77.5 | 18.75 | 0.0232 | ±0.0005 |
| 99.7 | 24.11 | 0.0173 | ±0.0003 |
| 103.6 | 25.05 | 0.0084 | ±0.0002 |

## Limits

The bars cover the sampling alone. Incoherent scattering, absorption, scattering by several phonons and the modes' widths are left out, as is which Q and E an instrument can reach. No separate long-range electric term is added to the phonons, so the splitting of longitudinal from transverse optical modes is missing at Γ and rough near it. Neutrons are strongly absorbed by natural Eu, and that absorption is left out. The potential has no spins, and magnetic scattering is left out. The scattering length of Eu is complex and depends on energy, and one real number is used for it.
